# Band edges against the vacuum: Li18ScAlCrGa2FeP12, polymorph F1

The nominal charges in Li18ScAlCrGa2FeP12 are Li +1, Sc +3, Al +3, Cr +3, Ga +3, Fe +3 and P -3.

## Set-up

The slabs are cut from polymorph F1, in its state F1-1, as DFT relaxed it. All the spins start parallel, as in the lowest order that fits the crystal's cell by our DFT code's r²SCAN+U ranking (the scan of U in VASP found opposed spins lower). No other order or filling of the orbitals was tried in the slabs. U is 2 eV on Cr and 2.2 eV on Fe, as calculated for this crystal. The crystal's cell and atoms were relaxed without U, and are kept. The slabs are those of the surface energies, with the same indices.

A crystal's levels have no zero of their own, so a slab ties them to the vacuum. A thin slab's own levels are moved by its faces and by confinement, so the crystal's edges are carried into it instead, by the potential at the cores of the atoms in its middle. The ionisation energy runs from the valence top to the vacuum, and the electron affinity from the conduction bottom. Both depend on the face, through its dipole.

## The crystal

In r²SCAN+rVV10+U on a 3×2×2 mesh, VASP printed the potential at each atom's core, and the levels at the k-points of the two edges:

```
 average (electrostatic) potential at core
       1 -41.6512       2 -41.5538       3 -41.8006       4 -42.0556       5 -41.9264
       6 -42.0438       7 -41.6781       8 -41.5691       9 -41.6885      10 -41.9264
      11 -41.9941      12 -41.8006      13 -41.6783      14 -41.5952      15 -42.0438
      16 -41.9941      17 -42.0556      18 -41.6885      19 -79.5395      20-132.7968
      21-132.7556      22-132.8142      23-132.7684      24-132.7684      25-132.8142
      26-132.7781      27-132.7695      28-132.7695      29-132.7781      30-132.7556
      31-132.7968      32-103.5116      33 -99.7901      34 -93.2001      35-117.5499
      36-117.4952

 spin component 2
 k-point     2 :       0.3333    0.0000    0.0000
  band No.  band energies     occupation 
     89       2.7730      1.00000
     90       3.1522      1.00000
     91       3.3694      1.00000
     92       4.4256      0.00000
     93       4.4462      0.00000
     94       5.1569      0.00000

 spin component 2
 k-point     6 :       0.3333    0.5000    0.5000
  band No.  band energies     occupation 
     89       2.7300      1.00000
     90       3.1292      1.00000
     91       3.3297      1.00000
     92       4.3944      0.00000
     93       4.4562      0.00000
     94       5.1431      0.00000
```

The highest filled level is 3.369 eV and the lowest empty one 4.394, on the crystal's own zero. The gap on this mesh is 1.025 eV.

## The (131) face

The slab has 108 atoms in 3 repeats of the crystal, and as cut is 8.5 Å thick. No thicker one was run in DFT.

This is VASP's electrostatic energy of an electron, averaged over planes, on the slab's own zero. Each pair is a height above the slab's middle in Å and the energy in eV.

```
−11.22 2.948; −10.72 2.949; −10.22 2.949; −9.72 2.949; −9.22 2.949; −8.72 2.949; −8.22 2.949; −7.72 2.947; −7.22 2.943; −6.72 2.926; −6.22 2.871; −5.72 2.691; −5.22 2.104; −4.72 0.175; −4.22 −3.677; −3.72 −9.681; −3.22 −9.528; −2.72 −4.255; −2.22 −1.238; −1.72 0.651; −1.22 −1.231; −0.72 −4.418; −0.22 −9.850; 0.28 −8.623; 0.78 −3.491; 1.28 −0.479; 1.78 0.478; 2.28 −2.078; 2.78 −5.643; 3.28 −11.061; 3.78 −8.271; 4.28 −1.840; 4.78 1.602; 5.28 2.806; 5.78 3.173; 6.28 3.282; 6.78 3.314; 7.28 3.324; 7.78 3.326; 8.28 3.327; 8.78 3.327; 9.28 3.327; 9.78 3.327; 10.28 3.327; 10.78 3.327; 11.28 3.327
```

The vacuum level, read 1.5 Å from the cell's edge, is 2.949 eV below the slab and 3.327 above it. It changes by 0.000 eV over the next 0.7 Å inward.

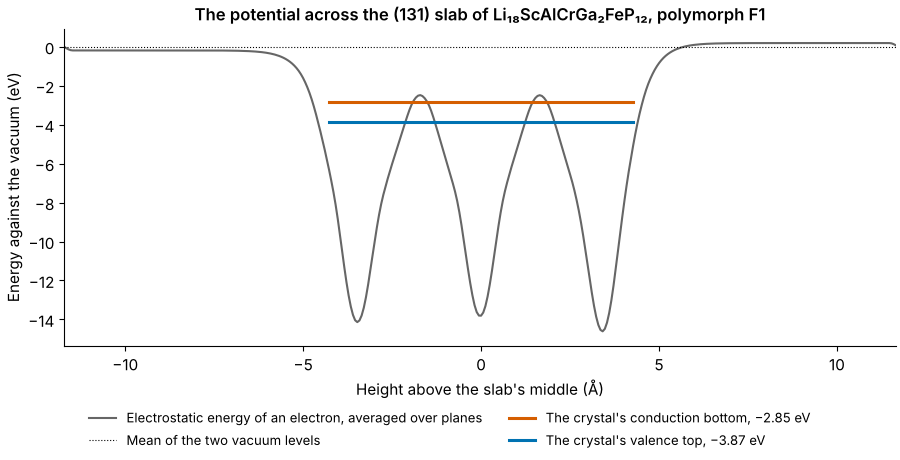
The potential across the (131) slab in r²SCAN+rVV10+U, with the crystal's band edges placed on it. The step at the cell's edge is the dipole correction.

VASP printed the potential at each atom's core, and the levels at the k-points of the slab's highest filled one and its lowest empty one:

```
 average (electrostatic) potential at core
       1 -46.5881       2 -46.6763       3 -46.5438       4 -46.9485       5 -46.6458
       6 -46.4216       7 -46.7831       8 -46.4472       9 -46.6564      10 -46.0028
      11 -45.8382      12 -45.7959      13 -45.9650      14 -45.6803      15 -45.9510
      16 -45.6034      17 -46.0456      18 -46.2546      19 -45.8641      20 -46.0797
      21 -45.7606      22 -46.1480      23 -45.9937      24 -45.9377      25 -46.2370
      26 -45.8430      27 -46.1735      28 -46.2124      29 -45.7810      30 -45.7320
      31 -45.9477      32 -45.6539      33 -45.9816      34 -45.6998      35 -45.6063
      36 -45.9227      37 -46.1093      38 -46.2274      39 -45.9225      40 -46.2686
      41 -46.1785      42 -45.7011      43 -45.9534      44 -45.7475      45 -45.8788
      46 -46.8963      47 -46.2947      48 -46.3939      49 -46.6500      50 -46.2959
      51 -46.8350      52 -46.3929      53 -46.4121      54 -46.7102      55 -83.7154
      56 -83.6271      57 -83.6426      58-136.8179      59-136.5435      60-136.4158
      61-136.8512      62-137.1075      63-136.8527      64-137.0143      65-136.8275
      66-137.1218      67-137.0572      68-136.9429      69-136.9275      70-136.9297
      71-136.9946      72-136.8729      73-136.9363      74-136.9009      75-136.9296
      76-136.7844      77-136.8291      78-136.8646      79-136.8123      80-136.9052
      81-137.1725      82-137.1576      83-136.8744      84-136.7863      85-137.0944
      86-137.0400      87-137.0823      88-137.0468      89-136.8745      90-137.0155
      91-137.0439      92-136.7412      93-136.0933      94-108.4893      95-107.5979
      96-107.6677      97-103.7735      98-104.0676      99-104.6856     100 -97.2860
     101 -97.0674     102 -95.9721     103-121.6965     104-121.6841     105-121.5518
     106-121.5641     107-121.6583     108-121.7707

 spin component 1
 k-point     3 :       0.0000    0.5000    0.0000
  band No.  band energies     occupation 
    275      -0.9850      1.00000
    276      -0.6240      1.00000
    277      -0.5966      1.00000
    278       0.4634      0.00000
    279       0.8144      0.00000
    280       0.8397      0.00000

 spin component 2
 k-point     4 :       0.5000    0.5000    0.0000
  band No.  band energies     occupation 
    273      -0.9694      1.00000
    274      -0.9094      1.00000
    275      -0.8002      1.00000
    276       0.0196      0.00000
    277       0.1660      0.00000
    278       0.4059      0.00000
```

The potential at each atom's core, in eV, is compared with that at the same site of the crystal. The atoms marked as inner give the shift between the two zeros, and the others show how far the face's influence reaches.

| Atom | Height (Å) | In the slab | In the crystal | Shift | Inner |
| --- | --- | --- | --- | --- | --- |
| Sc 94 | −4.33 | −108.489 | −103.512 | −4.978 |  |
| Li 6 | −4.25 | −46.422 | −41.678 | −4.743 |  |
| Li 3 | −4.24 | −46.544 | −41.678 | −4.865 |  |
| Li 7 | −4.23 | −46.783 | −41.994 | −4.789 |  |
| Li 1 | −4.21 | −46.588 | −41.926 | −4.662 |  |
| Li 8 | −4.16 | −46.447 | −41.651 | −4.796 |  |
| Li 4 | −4.16 | −46.949 | −42.056 | −4.893 |  |
| Cr 97 | −4.13 | −103.773 | −99.790 | −3.983 |  |
| Li 5 | −4.12 | −46.646 | −42.056 | −4.590 |  |
| Li 2 | −4.10 | −46.676 | −41.994 | −4.682 |  |
| Li 9 | −4.01 | −46.656 | −41.926 | −4.730 |  |
| Al 55 | −3.84 | −83.715 | −79.540 | −4.176 |  |
| P 58 | −3.68 | −136.818 | −132.778 | −4.040 |  |
| P 59 | −3.59 | −136.543 | −132.814 | −3.729 |  |
| P 61 | −3.51 | −136.851 | −132.778 | −4.073 |  |
| P 60 | −3.49 | −136.416 | −132.756 | −3.660 |  |
| P 62 | −3.46 | −137.107 | −132.814 | −4.293 |  |
| P 64 | −3.46 | −137.014 | −132.756 | −4.259 |  |
| P 63 | −3.46 | −136.853 | −132.768 | −4.084 |  |
| P 66 | −3.46 | −137.122 | −132.797 | −4.325 |  |
| P 67 | −3.39 | −137.057 | −132.769 | −4.288 |  |
| P 65 | −3.39 | −136.827 | −132.769 | −4.058 |  |
| P 68 | −3.25 | −136.943 | −132.797 | −4.146 |  |
| P 69 | −3.11 | −136.928 | −132.768 | −4.159 |  |
| Li 10 | −2.63 | −46.003 | −42.044 | −3.959 |  |
| Li 12 | −2.59 | −45.796 | −41.595 | −4.201 |  |
| Li 13 | −2.57 | −45.965 | −41.801 | −4.164 |  |
| Ga 104 | −2.56 | −121.684 | −117.550 | −4.134 |  |
| Li 11 | −2.56 | −45.838 | −41.688 | −4.150 |  |
| Ga 103 | −2.55 | −121.697 | −117.495 | −4.201 |  |
| Fe 100 | −2.55 | −97.286 | −93.200 | −4.086 |  |
| Li 15 | −2.52 | −45.951 | −41.801 | −4.150 |  |
| Li 14 | −2.51 | −45.680 | −41.569 | −4.111 |  |
| Li 17 | −2.51 | −46.046 | −41.688 | −4.357 |  |
| Li 16 | −2.50 | −45.603 | −41.554 | −4.050 |  |
| Li 18 | −2.46 | −46.255 | −42.044 | −4.211 |  |
| Li 19 | −0.91 | −45.864 | −41.926 | −3.938 | yes |
| Li 20 | −0.91 | −46.080 | −41.994 | −4.086 | yes |
| Li 21 | −0.90 | −45.761 | −41.678 | −4.082 | yes |
| Cr 98 | −0.87 | −104.068 | −99.790 | −4.278 | yes |
| Li 22 | −0.86 | −46.148 | −42.056 | −4.092 | yes |
| Sc 95 | −0.86 | −107.598 | −103.512 | −4.086 | yes |
| Li 23 | −0.86 | −45.994 | −42.056 | −3.938 | yes |
| Al 56 | −0.85 | −83.627 | −79.540 | −4.088 | yes |
| Li 24 | −0.85 | −45.938 | −41.678 | −4.260 | yes |
| Li 25 | −0.85 | −46.237 | −41.994 | −4.243 | yes |
| Li 26 | −0.84 | −45.843 | −41.651 | −4.192 | yes |
| Li 27 | −0.79 | −46.173 | −41.926 | −4.247 | yes |
| P 70 | −0.20 | −136.930 | −132.778 | −4.152 | yes |
| P 71 | −0.15 | −136.995 | −132.814 | −4.180 | yes |
| P 72 | −0.10 | −136.873 | −132.756 | −4.117 | yes |
| P 73 | −0.08 | −136.936 | −132.778 | −4.158 | yes |
| P 74 | −0.04 | −136.901 | −132.814 | −4.087 | yes |
| P 75 | −0.04 | −136.930 | −132.768 | −4.161 | yes |
| P 76 | −0.01 | −136.784 | −132.756 | −4.029 | yes |
| P 77 | −0.01 | −136.829 | −132.769 | −4.060 | yes |
| P 78 | 0.00 | −136.865 | −132.797 | −4.068 | yes |
| P 79 | 0.04 | −136.812 | −132.769 | −4.043 | yes |
| P 80 | 0.12 | −136.905 | −132.797 | −4.108 | yes |
| P 81 | 0.20 | −137.173 | −132.768 | −4.404 | yes |
| Li 28 | 0.74 | −46.212 | −42.044 | −4.169 | yes |
| Li 29 | 0.77 | −45.781 | −41.688 | −4.093 | yes |
| Li 30 | 0.78 | −45.732 | −41.595 | −4.137 | yes |
| Li 31 | 0.79 | −45.948 | −41.801 | −4.147 | yes |
| Fe 101 | 0.81 | −97.067 | −93.200 | −3.867 | yes |
| Li 32 | 0.81 | −45.654 | −41.569 | −4.085 | yes |
| Ga 105 | 0.82 | −121.552 | −117.495 | −4.057 | yes |
| Ga 106 | 0.82 | −121.564 | −117.550 | −4.014 | yes |
| Li 33 | 0.82 | −45.982 | −41.801 | −4.181 | yes |
| Li 34 | 0.85 | −45.700 | −41.554 | −4.146 | yes |
| Li 35 | 0.87 | −45.606 | −41.688 | −3.918 | yes |
| Li 36 | 0.91 | −45.923 | −42.044 | −3.879 | yes |
| Li 38 | 2.42 | −46.227 | −41.994 | −4.233 |  |
| Li 37 | 2.42 | −46.109 | −41.926 | −4.183 |  |
| Li 39 | 2.44 | −45.922 | −41.678 | −4.244 |  |
| Cr 99 | 2.45 | −104.686 | −99.790 | −4.895 |  |
| Li 40 | 2.47 | −46.269 | −42.056 | −4.213 |  |
| Li 43 | 2.48 | −45.953 | −41.994 | −3.959 |  |
| Li 44 | 2.50 | −45.748 | −41.651 | −4.096 |  |
| Li 41 | 2.50 | −46.178 | −42.056 | −4.123 |  |
| Li 42 | 2.51 | −45.701 | −41.678 | −4.023 |  |
| Sc 96 | 2.53 | −107.668 | −103.512 | −4.156 |  |
| Al 57 | 2.53 | −83.643 | −79.540 | −4.103 |  |
| Li 45 | 2.62 | −45.879 | −41.926 | −3.952 |  |
| P 82 | 3.13 | −137.158 | −132.778 | −4.380 |  |
| P 85 | 3.21 | −137.094 | −132.778 | −4.316 |  |
| P 87 | 3.23 | −137.082 | −132.768 | −4.314 |  |
| P 83 | 3.24 | −136.874 | −132.814 | −4.060 |  |
| P 84 | 3.28 | −136.786 | −132.756 | −4.031 |  |
| P 86 | 3.39 | −137.040 | −132.814 | −4.226 |  |
| P 88 | 3.42 | −137.047 | −132.756 | −4.291 |  |
| P 90 | 3.43 | −137.016 | −132.797 | −4.219 |  |
| P 91 | 3.47 | −137.044 | −132.769 | −4.274 |  |
| P 89 | 3.48 | −136.875 | −132.769 | −4.105 |  |
| P 92 | 3.52 | −136.741 | −132.797 | −3.944 |  |
| Fe 102 | 3.73 | −95.972 | −93.200 | −2.772 |  |
| P 93 | 3.75 | −136.093 | −132.768 | −3.325 |  |
| Ga 108 | 3.77 | −121.771 | −117.550 | −4.221 |  |
| Ga 107 | 3.80 | −121.658 | −117.495 | −4.163 |  |
| Li 46 | 4.07 | −46.896 | −42.044 | −4.852 |  |
| Li 51 | 4.08 | −46.835 | −41.801 | −5.034 |  |
| Li 53 | 4.11 | −46.412 | −41.688 | −4.724 |  |
| Li 49 | 4.12 | −46.650 | −41.801 | −4.849 |  |
| Li 48 | 4.13 | −46.394 | −41.595 | −4.799 |  |
| Li 54 | 4.17 | −46.710 | −42.044 | −4.666 |  |
| Li 47 | 4.21 | −46.295 | −41.688 | −4.606 |  |
| Li 52 | 4.22 | −46.393 | −41.554 | −4.839 |  |
| Li 50 | 4.30 | −46.296 | −41.569 | −4.727 |  |

The 36 inner atoms' mean shift is −4.105 eV, with a scatter of 0.108 about a slope that, if it went on, would drop 0.17 eV from the middle to a side.

So the crystal's valence top lies at 3.369 + (−4.105) = −0.736 eV on the slab's zero. The ionisation energy is 3.138 − (−0.736) = 3.874 eV, as the mean of 3.69 below and 4.06 above. The electron affinity is that less the gap, 3.874 − 1.025 = 2.849 eV.

To test the mesh, the slab's starting geometry is run on 2×2×1 and on 3×3×1. The cores' potentials and the planar averages, on each in turn:

```
 average (electrostatic) potential at core
       1 -46.6219       2 -46.7642       3 -46.6298       4 -46.9707       5 -46.6087
       6 -46.3287       7 -46.7906       8 -46.4699       9 -46.6526      10 -46.0157
      11 -45.9006      12 -45.8108      13 -45.9267      14 -45.7676      15 -45.9542
      16 -45.6565      17 -46.0829      18 -46.3217      19 -45.9481      20 -45.8461
      21 -45.6822      22 -46.0700      23 -46.0704      24 -46.0101      25 -46.2910
      26 -45.8857      27 -46.2146      28 -46.2476      29 -45.8459      30 -45.7507
      31 -45.9908      32 -45.6934      33 -46.0275      34 -45.7690      35 -45.6850
      36 -45.5396      37 -46.1728      38 -46.2881      39 -45.9696      40 -46.3167
      41 -46.1012      42 -45.5898      43 -46.0112      44 -45.8152      45 -45.8218
      46 -46.8013      47 -46.2547      48 -46.3614      49 -46.5224      50 -46.2742
      51 -46.7778      52 -46.4123      53 -46.4081      54 -46.7218      55 -83.7918
      56 -83.6475      57 -83.6717      58-136.8732      59-136.6161      60-136.4910
      61-136.9369      62-137.1708      63-136.9300      64-137.0953      65-136.9112
      66-137.1792      67-137.1485      68-136.9996      69-136.9962      70-137.0008
      71-137.0510      72-136.9232      73-137.0210      74-136.8802      75-137.0175
      76-136.8337      77-136.8688      78-136.9096      79-136.8143      80-136.9422
      81-137.2846      82-137.2154      83-136.9290      84-136.8410      85-137.1891
      86-137.1008      87-137.1751      88-137.1057      89-136.9332      90-137.0779
      91-137.0802      92-136.8102      93-136.0536      94-108.6099      95-107.6264
      96-107.6450      97-103.9908      98-104.1565      99-104.8133     100 -97.2858
     101 -97.1762     102 -96.0646     103-121.7581     104-121.7780     105-121.6043
     106-121.6103     107-121.7414     108-121.8486

−10.22 2.985; −8.72 2.985; −7.22 2.979; −5.72 2.794; −4.22 −2.748; −2.72 −5.015; −1.22 −1.332; 0.28 −8.691; 1.78 0.246; 3.28 −11.975; 4.78 1.997; 6.28 3.348; 7.78 3.380; 9.28 3.379; 10.78 3.378

 average (electrostatic) potential at core
       1 -46.5826       2 -46.7072       3 -46.5823       4 -46.9289       5 -46.5560
       6 -46.2778       7 -46.7462       8 -46.4081       9 -46.5852      10 -45.9805
      11 -45.8294      12 -45.7917      13 -45.8859      14 -45.7000      15 -45.9132
      16 -45.6093      17 -46.0527      18 -46.1667      19 -45.9063      20 -45.8256
      21 -45.6603      22 -46.0413      23 -45.9058      24 -45.8418      25 -46.2341
      26 -45.8631      27 -46.1185      28 -46.2048      29 -45.7838      30 -45.7017
      31 -45.9933      32 -45.6350      33 -45.9743      34 -45.7705      35 -45.6475
      36 -45.7053      37 -46.1888      38 -46.2816      39 -45.8620      40 -46.2213
      41 -46.1874      42 -45.6819      43 -46.0540      44 -45.8295      45 -45.9792
      46 -46.7828      47 -46.4916      48 -46.2994      49 -46.4400      50 -46.4969
      51 -46.7854      52 -46.4280      53 -46.3600      54 -46.7441      55 -83.7266
      56 -83.6116      57 -83.7029      58-136.8327      59-136.5620      60-136.4123
      61-136.8945      62-137.0968      63-136.8886      64-137.0546      65-136.8817
      66-137.1213      67-137.0865      68-136.9553      69-136.9386      70-136.9526
      71-136.9874      72-136.9031      73-136.9389      74-136.8549      75-136.9374
      76-136.8224      77-136.8539      78-136.8737      79-136.8312      80-136.9385
      81-136.8693      82-136.9117      83-136.9624      84-136.8883      85-137.1911
      86-137.1515      87-137.1850      88-137.0799      89-136.8951      90-137.1215
      91-137.0497      92-136.8120      93-136.5666      94-108.5488      95-107.6085
      96-107.6434      97-103.9485      98-104.0937      99-104.0499     100 -97.2335
     101 -97.1694     102 -96.6000     103-121.7009     104-121.7470     105-121.5950
     106-121.6171     107-121.7702     108-121.8205

−10.22 3.035; −8.72 3.035; −7.22 3.031; −5.72 2.847; −4.22 −2.696; −2.72 −4.963; −1.22 −1.276; 0.28 −8.635; 1.78 0.236; 3.28 −12.001; 4.78 1.928; 6.28 3.264; 7.78 3.296; 9.28 3.297; 10.78 3.297
```

The vacuum level less the inner cores' mean is 3.181 − (−86.276) = 89.457 eV on the first, and 3.166 − (−86.230) = 89.396 on the second.

At each point of the relaxation the driver returned the mean vacuum level and the held cores' mean potential, in eV.

| Point | Vacuum | Cores | Difference |
| --- | --- | --- | --- |
| 1 | 3.182 | −86.276 | 89.458 |
| 2 | 3.131 | −86.235 | 89.366 |
| 3 | 3.138 | −86.250 | 89.388 |

For both energies the error in eV is 0.108 for the inner cores' scatter, 0.169 for the field inside, 0.022 for the last step of the relaxation and 0.061 for the mesh, which combine as √(0.108² + 0.169² + 0.022² + 0.061²) = 0.211. The slab's highest filled level lies 0.14 eV above the crystal's valence top. Within the atoms' spheres it is 67% Cr d, 24% P p and 4% Fe d, with 15% on the 67% of the atoms that lie within 2.5 Å of the outermost. The slab's lowest empty level lies 0.27 eV below the crystal's conduction bottom. Within the atoms' spheres it is 65% Cr d, 17% Fe d and 12% P p, with 98% on the 67% of the atoms that lie within 2.5 Å of the outermost.

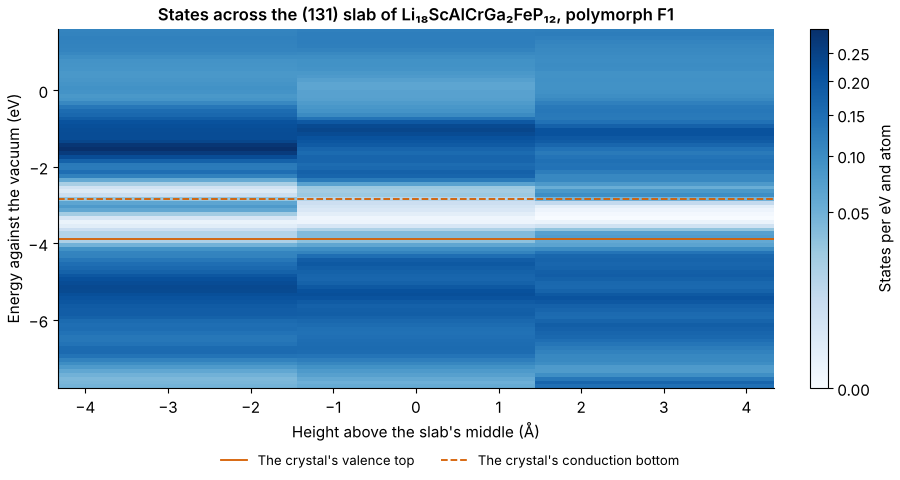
The density of states in slices across the (131) slab in r²SCAN+rVV10+U, counting only what lies within the atoms' spheres, with each atom shared between its two nearest slices. It comes from a 2×2×1 mesh with each level broadened by a Gaussian of 0.1 eV, so edges are blurred and a wide band can show false dips. The colour scale is stretched at its low end, so that faint states show.

These are the states per eV and atom near the edges, by slices of height in Å. Energies are in eV from the crystal's valence top.

| Energy | −4.3 to −1.4 | −1.4 to 1.4 | 1.4 to 4.3 |
| --- | --- | --- | --- |
| −2.46 | 0.143 | 0.143 | 0.167 |
| −2.26 | 0.149 | 0.153 | 0.183 |
| −2.06 | 0.175 | 0.172 | 0.154 |
| −1.86 | 0.184 | 0.181 | 0.167 |
| −1.66 | 0.201 | 0.189 | 0.196 |
| −1.46 | 0.217 | 0.217 | 0.192 |
| −1.26 | 0.232 | 0.193 | 0.160 |
| −1.06 | 0.215 | 0.165 | 0.175 |
| −0.86 | 0.174 | 0.175 | 0.180 |
| −0.66 | 0.150 | 0.193 | 0.166 |
| −0.46 | 0.114 | 0.149 | 0.164 |
| −0.26 | 0.091 | 0.096 | 0.100 |
| −0.06 | 0.018 | 0.034 | 0.060 |
| 0.14 | 0.016 | 0.040 | 0.071 |
| 0.34 | 0.001 | 0.003 | 0.005 |
| 0.54 | 0.004 | 0.000 | 0.000 |
| 0.74 | 0.060 | 0.003 | 0.000 |
| 0.94 | 0.064 | 0.006 | 0.010 |
| 1.14 | 0.007 | 0.027 | 0.097 |
| 1.34 | 0.005 | 0.027 | 0.054 |
| 1.54 | 0.059 | 0.128 | 0.105 |
| 1.74 | 0.150 | 0.177 | 0.125 |
| 1.94 | 0.130 | 0.153 | 0.140 |
| 2.14 | 0.224 | 0.168 | 0.138 |
| 2.34 | 0.297 | 0.167 | 0.143 |
| 2.54 | 0.239 | 0.200 | 0.186 |
| 2.74 | 0.224 | 0.226 | 0.209 |
| 2.94 | 0.217 | 0.228 | 0.176 |
| 3.14 | 0.183 | 0.140 | 0.129 |
| 3.34 | 0.153 | 0.089 | 0.134 |

## The alignment

| Face | Ionisation energy, r²SCAN+rVV10+U (eV) | Electron affinity (eV) |
| --- | --- | --- |
| (131) | 3.87 | 2.85 |

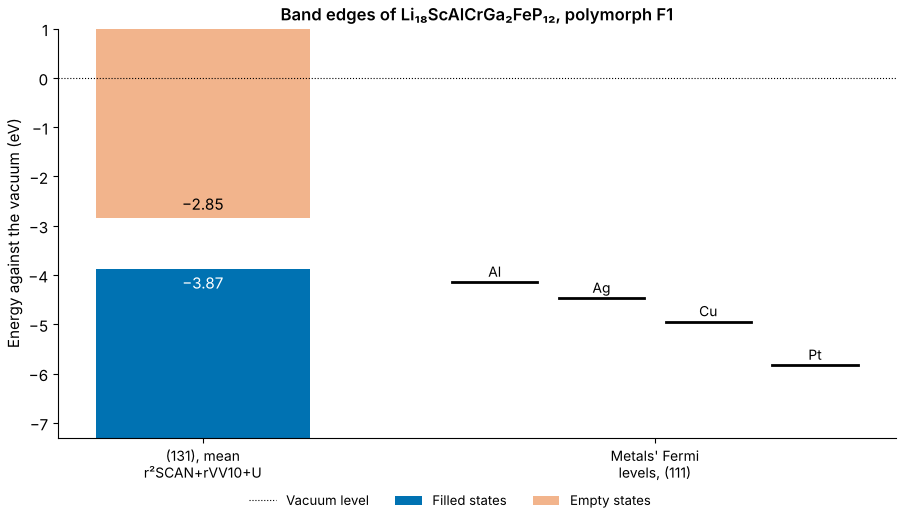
The band edges against the vacuum, face by face, beside the Fermi levels of metals as calculated in r²SCAN+rVV10. A mean is that of a slab's two unlike sides.

In r²SCAN+rVV10+U the (131) slab has an empty level 0.27 eV below the conduction bottom, with 98% of it on the outer 67% of the atoms.

By the Schottky–Mott rule a metal of work function Φ has a barrier of Φ less the affinity for electrons, and of the ionisation energy less Φ for holes. A negative barrier means that carriers spill in. Real interfaces have states of their own, which draw the barriers toward a common value. The metals' work functions come from (111) slabs, calculated in r²SCAN+rVV10 by the same method. For each, the Fermi level and the planar average were:

```
Al, 9 layers, 20×20×1 mesh

 E-fermi :   4.0038     XC(G=0):  -7.6679     alpha+bet : -9.9940

−14.64 8.146; −13.14 8.146; −11.64 8.032; −10.14 3.371; −8.64 −3.695; −7.14 −11.490; −5.64 3.044; −4.14 −6.661; −2.64 −9.401; −1.14 3.188; 0.36 −9.142; 1.86 −6.858; 3.36 3.047; 4.86 −11.383; 6.36 −4.547; 7.86 2.814; 9.36 −13.411; 10.86 7.278; 12.36 8.130; 13.86 8.147; 15.36 8.145
```

So Al has 8.146 − (4.004) = 4.14 eV.

```
Ag, 9 layers, 20×20×1 mesh

 E-fermi :   3.0705     XC(G=0):  -8.9833     alpha+bet : -6.3007

−15.12 7.538; −13.62 7.537; −12.12 7.489; −10.62 5.384; −9.12 −10.134; −7.62 −4.396; −6.12 2.654; −4.62 −13.264; −3.12 0.235; −1.62 −0.237; −0.12 −13.071; 1.38 2.918; 2.88 −5.026; 4.38 −9.917; 5.88 3.656; 7.38 −9.875; 8.88 −4.741; 10.38 3.585; 11.88 7.450; 13.38 7.536; 14.88 7.538
```

So Ag has 7.538 − (3.070) = 4.47 eV.

```
Cu, 10 layers, 22×22×1 mesh

 E-fermi :   1.7365     XC(G=0):  -9.4817     alpha+bet : -7.3724

−14.81 6.679; −13.31 6.674; −11.81 6.627; −10.31 4.255; −8.81 −5.879; −7.31 −8.695; −5.81 −1.137; −4.31 0.255; −2.81 −7.567; −1.31 −7.301; 0.19 0.661; 1.69 −1.623; 3.19 −9.003; 4.69 −5.147; 6.19 1.355; 7.69 −3.765; 9.19 −9.046; 10.69 5.743; 12.19 6.656; 13.69 6.675; 15.19 6.680
```

So Cu has 6.679 − (1.736) = 4.94 eV.

```
Pt, 9 layers, 20×20×1 mesh

 E-fermi :   4.3449     XC(G=0): -10.1580     alpha+bet : -9.2344

−14.69 10.172; −13.19 10.170; −11.69 10.127; −10.19 6.765; −8.69 −10.223; −7.19 −10.721; −5.69 3.965; −4.19 −12.144; −2.69 −10.215; −1.19 3.995; 0.31 −12.902; 1.81 −9.117; 3.31 3.831; 4.81 −13.684; 6.31 −8.427; 7.81 4.113; 9.31 −14.334; 10.81 9.616; 12.31 10.164; 13.81 10.171; 15.31 10.172
```

So Pt has 10.172 − (4.345) = 5.83 eV.

The barriers are those on (131), as the mean of its two sides, in r²SCAN+rVV10+U, whose ionisation energy is 3.87 eV and affinity 2.85 eV.

| Metal | Φ on (111) (eV) | Barrier for electrons (eV) | Barrier for holes (eV) |
| --- | --- | --- | --- |
| Al | 4.14 | 1.29 | −0.27 |
| Ag | 4.47 | 1.62 | −0.59 |
| Cu | 4.94 | 2.09 | −1.07 |
| Pt | 5.83 | 2.98 | −1.95 |

## Wall times

VASP, r²SCAN+rVV10+U: the crystal of 36 atoms on a 3×2×2 mesh took 8 minutes on a machine with 16 CPU cores.

## Result

On (131), the lowest of the faces that give band edges in DFT, the ionisation energy is 3.87 ± 0.21 eV and the electron affinity 2.85 ± 0.21 eV in r²SCAN+rVV10+U, with a gap of 1.02 eV. These are the means of its two unlike sides. The error in eV is 0.108 for the inner cores' scatter, 0.169 for the field inside, 0.022 for the last step of the relaxation and 0.061 for the mesh, which combine as √(0.108² + 0.169² + 0.022² + 0.061²) = 0.211, and leaves out the functional's own.

By the Schottky–Mott rule, which ignores the interface's own states, the barrier for electrons from Al is 1.29 eV, and that for holes from Pt is none. Water's redox levels weren't simulated, so nothing is claimed about splitting it.

## Limits

The faces are clean and in vacuum. Water, adsorbates or another termination add dipoles, which would move these levels. Spin–orbit coupling is left out, and would move an edge that lies on a heavy element. An edge that lies in a shell with a U moves with that U, whose own error isn't in the bar, and multiplets are left out. There is no hybrid correction, since the semilocal run on a coarse mesh, with which the hybrid is compared, didn't keep the crystal's spin state.

With the slabs' settings the crystal itself has forces of up to 0.74 eV/Å, so it is far from rest under U. No error bar covers that.

These runs also have another spin order than the one that the crystal was relaxed with, so its leftover forces may come from that as much as from U.

## Warnings and later runs

These are from the report's output for this calculation, and apply here too.

In DFT 3 moments on (131) ended over 0.7 μB from the crystal's, so the levels there may be those of another spin or charge state.

The crystal's edges here are those of a k-mesh. Without U, the band structure's fine path finds a gap 0.04 eV, or 5%, narrower than its own mesh's, so this gap is probably too wide too, which the ± leaves out.

Further known sources of error: the choice of spin order or orbital filling.
